# Powder patterns and thermal motion: Ag4B2OF8, polymorph S38

DFT here is VASP in r²SCAN+rVV10.

The nominal charges in Ag4B2OF8 are Ag +1, B +3, O -2 and F -1.

The phonons here are calculated in the learned interatomic potential that was used for the structure search.

A powder pattern is how a laboratory would recognise the phase. The lines' places follow from the cell by Bragg's law, λ = 2d sin θ, and their strengths from the structure factor F = Σ f·exp(−2π² g·U·g)·exp(2πi g·r), summed over the atoms. Here g is the reciprocal vector of length 1/d, r an atom's place, U its tensor of mean square displacements, and f its scattering strength. For X-rays f starts at the atomic number and falls with sin θ/λ, and for neutrons it's a fixed length, which doesn't grow with the atomic number. Both come from standard tables for neutral, natural atoms. The wavelength is set to λ = 1.5406 Å (copper Kα₁) throughout.

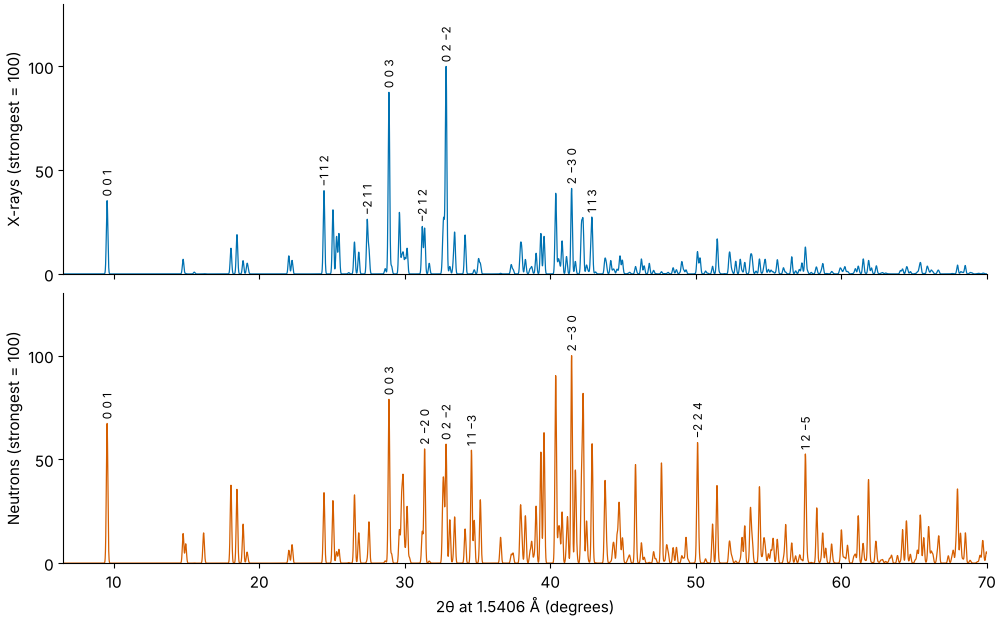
The calculated powder pattern of S38, for X-rays (top) and neutrons (bottom). Lines are given a full width of 0.12°, and some strong peaks are labelled, in the conventional cell of S38, by the reflection that adds the most at their top.

## Polymorph S38

DFT's static cell, in P1, has a = 6.671, b = 6.678 and c = 9.382 Å, with α = 95.9°, β = 96.7° and γ = 116.1°. The thermal strain comes from the learned potential's phonons in twelve strained cells. To first order it is the elastic compliance times Σ E·γ/V, where E is a mode's energy with its zero-point part, γ its Grüneisen tensor and V the volume. At 300 K that gives 0.43%, 1.12% and 0.82% along a, b and c. The cell then has a = 6.700, b = 6.752 and c = 9.460 Å, with α = 95.1°, β = 97.4° and γ = 115.9°, which is 2.6% larger in volume. The fractional coordinates are left as DFT's.

### Thermal motion

An atom of mass m has U = Σ E·e·e*/(m·ω²), averaged over the mesh's wave vectors and summed over the branches, where E is a mode's energy with its zero-point part and e the atom's part of its eigenvector. These come from the learned potential's harmonic phonons, on a mesh of 10×10×6. A finite mesh misses a little of the longest waves' motion. At 300 K the distinct sites have the following, in Å², with B = 8π²U for the mean.

| Element and Wyckoff letter | x | y | z | Least U | Middle | Greatest | Mean U | B |
| --- | --- | --- | --- | --- | --- | --- | --- | --- |
| B a | 0.9947 | 0.2079 | 0.3419 | 0.0164 | 0.0201 | 0.0225 | 0.0197 | 1.56 |
| B a | 0.3105 | 0.0137 | 0.6524 | 0.0168 | 0.0197 | 0.0248 | 0.0204 | 1.61 |
| B a | 0.6450 | 0.8635 | 0.3592 | 0.0163 | 0.0208 | 0.0286 | 0.0219 | 1.73 |
| B a | 0.9605 | 0.6694 | 0.6696 | 0.0164 | 0.0194 | 0.0242 | 0.0200 | 1.58 |
| O a | 0.8497 | 0.0597 | 0.4240 | 0.0160 | 0.0173 | 0.0301 | 0.0211 | 1.67 |
| O a | 0.1058 | 0.8174 | 0.5875 | 0.0166 | 0.0170 | 0.0320 | 0.0219 | 1.73 |
| F a | 0.8089 | 0.4604 | 0.5801 | 0.0159 | 0.0388 | 0.0480 | 0.0342 | 2.70 |
| F a | 0.5838 | 0.7072 | 0.4560 | 0.0165 | 0.0364 | 0.1104 | 0.0544 | 4.30 |
| F a | 0.3718 | 0.1700 | 0.5555 | 0.0167 | 0.0375 | 0.0869 | 0.0470 | 3.71 |
| F a | 0.1467 | 0.4166 | 0.4315 | 0.0157 | 0.0415 | 0.0490 | 0.0354 | 2.79 |
| F a | 0.4358 | 0.2371 | 0.0909 | 0.0226 | 0.0250 | 0.0306 | 0.0261 | 2.06 |
| F a | 0.8975 | 0.1979 | 0.9093 | 0.0219 | 0.0238 | 0.0314 | 0.0257 | 2.03 |
| F a | 0.2867 | 0.1262 | 0.7832 | 0.0194 | 0.0368 | 0.0768 | 0.0443 | 3.50 |
| F a | 0.8732 | 0.2555 | 0.2257 | 0.0198 | 0.0340 | 0.0473 | 0.0337 | 2.66 |
| F a | 0.0819 | 0.6224 | 0.7862 | 0.0200 | 0.0374 | 0.0522 | 0.0366 | 2.89 |
| F a | 0.6687 | 0.7510 | 0.2284 | 0.0192 | 0.0438 | 0.1028 | 0.0553 | 4.36 |
| F a | 0.1283 | 0.1200 | 0.2766 | 0.0196 | 0.0380 | 0.0568 | 0.0381 | 3.01 |
| F a | 0.4916 | 0.9616 | 0.6917 | 0.0190 | 0.0390 | 0.0570 | 0.0383 | 3.03 |
| F a | 0.4641 | 0.9156 | 0.3200 | 0.0187 | 0.0327 | 0.0572 | 0.0362 | 2.86 |
| F a | 0.8267 | 0.7574 | 0.7344 | 0.0196 | 0.0336 | 0.0502 | 0.0345 | 2.72 |
| F a | 0.0601 | 0.6807 | 0.1026 | 0.0211 | 0.0216 | 0.0409 | 0.0279 | 2.20 |
| F a | 0.5216 | 0.6415 | 0.9204 | 0.0214 | 0.0237 | 0.0420 | 0.0291 | 2.29 |
| Ag a | 0.2474 | 0.4623 | 0.0739 | 0.0199 | 0.0326 | 0.0719 | 0.0415 | 3.27 |
| Ag a | 0.7111 | 0.4184 | 0.9378 | 0.0200 | 0.0317 | 0.0759 | 0.0425 | 3.36 |
| Ag a | 0.4833 | 0.9416 | 0.0063 | 0.0204 | 0.0321 | 0.0882 | 0.0469 | 3.70 |
| Ag a | 0.9832 | 0.9410 | 0.0047 | 0.0196 | 0.0295 | 0.0805 | 0.0432 | 3.41 |
| Ag a | 0.0387 | 0.7181 | 0.3421 | 0.0165 | 0.0296 | 0.0357 | 0.0273 | 2.15 |
| Ag a | 0.3861 | 0.5346 | 0.6730 | 0.0196 | 0.0286 | 0.0419 | 0.0300 | 2.37 |
| Ag a | 0.5682 | 0.3421 | 0.3387 | 0.0193 | 0.0289 | 0.0368 | 0.0283 | 2.24 |
| Ag a | 0.9164 | 0.1595 | 0.6694 | 0.0165 | 0.0281 | 0.0354 | 0.0267 | 2.11 |

| T (K) | Mean U of B | Mean U of O | Mean U of F | Mean U of Ag |
| --- | --- | --- | --- | --- |
| 0 | 0.0035 | 0.0039 | 0.0057 | 0.0030 |
| 100 | 0.0081 | 0.0084 | 0.0139 | 0.0123 |
| 200 | 0.0142 | 0.0148 | 0.0254 | 0.0240 |
| 300 | 0.0205 | 0.0215 | 0.0373 | 0.0358 |
| 400 | 0.0269 | 0.0283 | 0.0493 | 0.0477 |
| 600 | 0.0397 | 0.0419 | 0.0736 | 0.0714 |
| 900 | 0.0590 | 0.0625 | 0.1101 | 0.1071 |

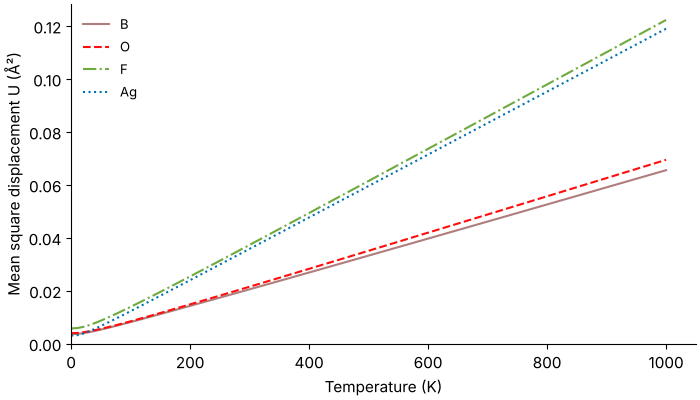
The harmonic mean square displacement along one direction in S38, averaged over directions and over each element's atoms. What remains at 0 K is zero-point motion.

### The strongest X-ray line, worked through

For 0 0 3, d = 3.0854 Å, so 2θ = 28.91° and sin θ/λ = 0.1621 per Å. Each element's sum is over its atoms in the calculated cell of 30, and holds their phases and thermal factors.

| Element | f (electrons) | Sum, real part | Imaginary part |
| --- | --- | --- | --- |
| B | 3.15 | 3.673 | 0.398 |
| O | 6.27 | −0.058 | −0.006 |
| F | 7.36 | −1.381 | −0.145 |
| Ag | 40.44 | 6.159 | 0.671 |

Adding f times each sum gives |F| = 251.6 electrons. The line's strength is |F|² times the number of equivalent reflections, 2, times the Lorentz and polarisation factor (1 + cos²2θ)/(sin²θ·cos θ) = 29.3. Neutrons have the same form without the factor 1 + cos²2θ.

### Lines

From 2θ = 3.1° to 70°, 245 distinct reflections reach 1% of the strongest for X-rays or for neutrons. These are the 150 strongest. Reflections that overlap are listed apart.

| h k l | d (Å) | 2θ (°) | Equivalents | X-ray F (electrons) | X-ray strength (strongest = 100) | Neutron F (fm) | Neutron strength (strongest = 100) |
| --- | --- | --- | --- | --- | --- | --- | --- |
| 0 0 1 | 9.2562 | 9.55 | 2 | 51.2 | 40.4 | 15.1 | 67.3 |
| 0 1 0 | 5.9925 | 14.77 | 2 | 35.6 | 8.1 | 10.7 | 14.2 |
| 1 0 0 | 5.9209 | 14.95 | 2 | 6.2 | 0.2 | 8.8 | 9.3 |
| 1 0 −1 | 5.4740 | 16.18 | 2 | 3.0 | 0.0 | 11.8 | 14.4 |
| −1 1 1 | 4.9082 | 18.06 | 2 | 57.9 | 14.2 | 21.2 | 37.5 |
| 1 −1 1 | 4.7996 | 18.47 | 2 | 73.3 | 21.6 | 21.1 | 35.5 |
| 0 1 1 | 4.6936 | 18.89 | 2 | 43.7 | 7.3 | 15.7 | 18.8 |
| 0 0 2 | 4.6281 | 19.16 | 2 | 36.0 | 4.8 | 8.2 | 5.0 |
| 1 0 −2 | 4.0303 | 22.04 | 2 | 59.7 | 10.0 | 10.4 | 6.2 |
| 0 1 −2 | 3.9909 | 22.26 | 2 | 52.3 | 7.5 | 12.6 | 8.9 |
| −1 1 2 | 3.6375 | 24.45 | 2 | 142.7 | 45.9 | 27.0 | 33.9 |
| 1 −1 2 | 3.5494 | 25.07 | 2 | 128.6 | 35.3 | 26.1 | 30.1 |
| 1 1 −1 | 3.5152 | 25.32 | 2 | 99.1 | 20.6 | 11.2 | 5.5 |
| 1 1 0 | 3.4931 | 25.48 | 2 | 103.6 | 22.2 | 12.4 | 6.6 |
| 1 0 2 | 3.3547 | 26.55 | 2 | 84.4 | 13.5 | 27.1 | 29.1 |
| 2 −1 0 | 3.3190 | 26.84 | 2 | 80.5 | 12.0 | 19.4 | 14.6 |
| −2 1 1 | 3.2500 | 27.42 | 2 | 128.7 | 29.3 | 5.7 | 1.2 |
| 1 −2 1 | 3.2360 | 27.54 | 2 | 85.3 | 12.7 | 23.2 | 19.8 |
| 0 0 3 | 3.0854 | 28.91 | 2 | 251.6 | 100.0 | 48.1 | 78.0 |
| 2 −1 1 | 3.0120 | 29.63 | 2 | 150.2 | 33.8 | 22.2 | 15.8 |
| 0 2 −1 | 2.9973 | 29.78 | 2 | 44.1 | 2.9 | 24.3 | 18.9 |
| 0 2 0 | 2.9962 | 29.79 | 2 | 62.6 | 5.8 | 18.4 | 10.8 |
| 2 0 −1 | 2.9864 | 29.89 | 2 | 85.0 | 10.6 | 34.8 | 38.4 |
| 1 0 −3 | 2.9735 | 30.03 | 2 | 74.9 | 8.2 | 13.3 | 5.6 |
| 2 0 0 | 2.9605 | 30.16 | 2 | 98.2 | 13.9 | 29.5 | 27.2 |
| −2 1 2 | 2.8639 | 31.21 | 2 | 139.2 | 26.0 | 22.6 | 15.0 |
| 2 −2 0 | 2.8495 | 31.37 | 2 | 137.6 | 25.1 | 43.6 | 54.9 |
| 1 −2 2 | 2.8218 | 31.68 | 2 | 67.1 | 5.9 | 5.9 | 1.0 |
| −2 2 1 | 2.7428 | 32.62 | 2 | 92.4 | 10.4 | 28.1 | 21.2 |
| −1 1 3 | 2.7422 | 32.63 | 2 | 52.5 | 3.4 | 14.4 | 5.5 |
| 2 0 −2 | 2.7370 | 32.69 | 2 | 139.4 | 23.6 | 30.8 | 25.5 |
| 0 2 −2 | 2.7259 | 32.83 | 2 | 225.1 | 60.9 | 35.4 | 33.3 |
| 0 2 1 | 2.7236 | 32.86 | 2 | 219.3 | 57.7 | 31.2 | 25.9 |
| 2 −2 1 | 2.7044 | 33.10 | 2 | 59.0 | 4.1 | 28.2 | 20.9 |
| 1 −1 3 | 2.6853 | 33.34 | 2 | 66.1 | 5.1 | 7.5 | 1.5 |
| 2 0 1 | 2.6782 | 33.43 | 2 | 137.8 | 22.0 | 29.2 | 21.9 |
| −1 2 2 | 2.6236 | 34.15 | 2 | 139.4 | 21.5 | 25.8 | 16.5 |
| 1 1 −3 | 2.5914 | 34.58 | 2 | 10.3 | 0.1 | 47.5 | 54.3 |
| 0 1 3 | 2.5776 | 34.78 | 2 | 46.3 | 2.3 | 29.3 | 20.6 |
| 2 −1 2 | 2.5564 | 35.07 | 2 | 88.6 | 8.2 | 3.1 | 0.2 |
| 1 1 2 | 2.5479 | 35.19 | 2 | 6.6 | 0.0 | 31.5 | 23.2 |
| 1 0 3 | 2.5479 | 35.19 | 2 | 72.9 | 5.5 | 17.6 | 7.2 |
| −2 2 2 | 2.4541 | 36.59 | 2 | 18.7 | 0.3 | 23.9 | 12.4 |
| −2 1 3 | 2.4077 | 37.32 | 2 | 74.6 | 5.1 | 14.0 | 4.1 |
| 2 −2 2 | 2.3998 | 37.45 | 2 | 51.7 | 2.4 | 15.1 | 4.7 |
| 2 0 −3 | 2.3689 | 37.95 | 2 | 126.5 | 14.0 | 35.2 | 25.3 |
| 1 −2 3 | 2.3635 | 38.04 | 2 | 116.9 | 11.9 | 24.0 | 11.7 |
| 0 2 −3 | 2.3493 | 38.28 | 2 | 85.4 | 6.3 | 29.8 | 17.9 |
| 0 2 2 | 2.3468 | 38.32 | 2 | 51.0 | 2.2 | 17.9 | 6.4 |
| 1 2 −1 | 2.3301 | 38.61 | 2 | 55.8 | 2.6 | 16.1 | 5.1 |
| 2 1 −1 | 2.3233 | 38.73 | 2 | 68.2 | 3.9 | 22.7 | 10.1 |
| 1 0 −4 | 2.3065 | 39.02 | 2 | 61.0 | 3.1 | 25.4 | 12.5 |
| 2 0 2 | 2.3058 | 39.03 | 2 | 100.9 | 8.4 | 27.9 | 15.0 |
| 1 2 0 | 2.2877 | 39.35 | 2 | 148.2 | 17.7 | 49.8 | 47.4 |
| 0 1 −4 | 2.2875 | 39.36 | 2 | 74.8 | 4.5 | 17.9 | 6.1 |
| 2 1 0 | 2.2756 | 39.57 | 2 | 161.1 | 20.7 | 57.7 | 62.8 |
| 1 2 −2 | 2.2326 | 40.37 | 2 | 117.4 | 10.5 | 50.1 | 45.7 |
| 2 1 −2 | 2.2319 | 40.38 | 2 | 211.7 | 34.2 | 49.9 | 45.4 |
| 1 −3 0 | 2.2228 | 40.55 | 2 | 97.1 | 7.1 | 27.0 | 13.2 |
| 1 −3 1 | 2.2180 | 40.64 | 2 | 79.2 | 4.7 | 27.7 | 13.8 |
| −3 1 1 | 2.2092 | 40.81 | 2 | 156.3 | 18.2 | 37.1 | 24.6 |
| 3 −1 0 | 2.1936 | 41.12 | 2 | 113.4 | 9.4 | 19.0 | 6.4 |
| −1 2 3 | 2.1897 | 41.19 | 2 | 26.7 | 0.5 | 33.8 | 20.1 |
| 2 −3 0 | 2.1758 | 41.47 | 2 | 256.0 | 47.1 | 75.9 | 100.0 |
| −1 1 4 | 2.1630 | 41.72 | 2 | 98.5 | 6.9 | 50.4 | 43.7 |
| 3 −2 0 | 2.1586 | 41.81 | 2 | 2.9 | 0.0 | 17.4 | 5.2 |
| −3 2 1 | 2.1439 | 42.11 | 2 | 52.0 | 1.9 | 19.2 | 6.2 |
| 1 1 −4 | 2.1422 | 42.15 | 2 | 185.2 | 23.8 | 43.6 | 32.1 |
| 2 −3 1 | 2.1372 | 42.25 | 2 | 180.6 | 22.5 | 52.5 | 46.3 |
| 2 −1 3 | 2.1362 | 42.27 | 2 | 86.8 | 5.2 | 45.0 | 33.9 |
| 1 2 1 | 2.1256 | 42.49 | 2 | 17.0 | 0.2 | 18.6 | 5.8 |
| 1 −1 4 | 2.1256 | 42.50 | 2 | 82.4 | 4.6 | 29.5 | 14.5 |
| 2 1 1 | 2.1115 | 42.79 | 2 | 134.4 | 12.1 | 5.2 | 0.5 |
| 1 1 3 | 2.1078 | 42.87 | 2 | 195.8 | 25.6 | 52.9 | 45.8 |
| −3 1 2 | 2.1067 | 42.89 | 2 | 39.2 | 1.0 | 27.4 | 12.3 |
| 3 −1 1 | 2.0669 | 43.76 | 2 | 95.1 | 5.8 | 46.3 | 33.8 |
| 3 −2 1 | 2.0628 | 43.85 | 2 | 89.0 | 5.0 | 24.4 | 9.4 |
| 0 1 4 | 2.0494 | 44.16 | 2 | 108.6 | 7.4 | 6.8 | 0.7 |
| 2 1 −3 | 2.0430 | 44.30 | 2 | 51.4 | 1.6 | 20.4 | 6.4 |
| 1 2 −3 | 2.0395 | 44.38 | 2 | 57.7 | 2.1 | 21.6 | 7.2 |
| 1 0 4 | 2.0304 | 44.59 | 2 | 64.7 | 2.6 | 29.0 | 12.9 |
| −3 2 2 | 2.0251 | 44.71 | 2 | 44.1 | 1.2 | 40.3 | 24.7 |
| 0 3 −1 | 2.0216 | 44.79 | 2 | 125.7 | 9.6 | 28.1 | 11.9 |
| −2 1 4 | 2.0144 | 44.96 | 2 | 73.9 | 3.3 | 26.9 | 10.9 |
| 1 −2 4 | 1.9772 | 45.86 | 2 | 83.1 | 4.0 | 57.0 | 47.4 |
| 2 0 3 | 1.9608 | 46.26 | 2 | 121.0 | 8.2 | 26.1 | 9.8 |
| −2 3 2 | 1.9394 | 46.80 | 2 | 103.2 | 5.8 | 5.2 | 0.4 |
| −3 1 3 | 1.9278 | 47.10 | 2 | 60.1 | 2.0 | 19.9 | 5.5 |
| 1 2 2 | 1.9072 | 47.64 | 2 | 48.7 | 1.2 | 59.1 | 47.7 |
| 3 −2 2 | 1.8941 | 47.99 | 2 | 13.9 | 0.1 | 23.9 | 7.7 |
| 0 3 1 | 1.8901 | 48.10 | 2 | 40.6 | 0.8 | 19.1 | 4.9 |
| 3 −1 2 | 1.8775 | 48.45 | 2 | 82.0 | 3.4 | 23.7 | 7.5 |
| 1 0 −5 | 1.8692 | 48.67 | 2 | 61.2 | 1.9 | 23.8 | 7.4 |
| 0 1 −5 | 1.8561 | 49.04 | 2 | 116.5 | 6.7 | 16.4 | 3.5 |
| −3 2 3 | 1.8459 | 49.33 | 2 | 67.9 | 2.2 | 31.0 | 12.4 |
| −2 2 4 | 1.8188 | 50.11 | 2 | 157.5 | 11.6 | 60.6 | 46.0 |
| 0 3 −3 | 1.8173 | 50.16 | 2 | 36.4 | 0.6 | 33.4 | 14.0 |
| 2 −3 3 | 1.8126 | 50.30 | 2 | 132.3 | 8.1 | 3.4 | 0.1 |
| 2 2 −1 | 1.7843 | 51.15 | 2 | 97.0 | 4.2 | 39.4 | 18.8 |
| 2 −2 4 | 1.7747 | 51.45 | 2 | 111.5 | 5.5 | 47.3 | 26.8 |
| −1 1 5 | 1.7738 | 51.48 | 2 | 158.0 | 11.0 | 30.8 | 11.4 |
| 1 −1 5 | 1.7479 | 52.30 | 2 | 143.7 | 8.8 | 26.5 | 8.2 |
| −2 3 3 | 1.7456 | 52.37 | 2 | 123.4 | 6.5 | 21.5 | 5.4 |
| 0 3 2 | 1.7341 | 52.75 | 2 | 129.6 | 7.0 | 9.3 | 1.0 |
| −3 1 4 | 1.7247 | 53.05 | 2 | 139.6 | 8.0 | 10.9 | 1.4 |
| 2 0 −5 | 1.7209 | 53.18 | 2 | 59.8 | 1.5 | 32.9 | 12.3 |
| −1 3 3 | 1.7154 | 53.37 | 2 | 125.0 | 6.3 | 39.9 | 18.0 |
| 0 2 −5 | 1.7039 | 53.75 | 2 | 126.8 | 6.4 | 42.8 | 20.5 |
| 0 2 4 | 1.7022 | 53.81 | 2 | 109.4 | 4.8 | 18.2 | 3.7 |
| 1 −3 4 | 1.7002 | 53.88 | 2 | 100.6 | 4.0 | 24.8 | 6.9 |
| 1 2 3 | 1.6859 | 54.38 | 2 | 145.5 | 8.2 | 57.9 | 36.8 |
| 2 0 4 | 1.6773 | 54.68 | 2 | 58.4 | 1.3 | 26.3 | 7.5 |
| 3 −1 3 | 1.6745 | 54.78 | 2 | 117.5 | 5.3 | 11.6 | 1.5 |
| −4 2 1 | 1.6684 | 54.99 | 2 | 81.4 | 2.5 | 20.4 | 4.5 |
| 4 −2 0 | 1.6595 | 55.31 | 2 | 56.0 | 1.2 | 33.3 | 11.8 |
| −3 2 4 | 1.6519 | 55.59 | 2 | 107.6 | 4.3 | 28.2 | 8.4 |
| −3 3 3 | 1.6361 | 56.18 | 2 | 52.3 | 1.0 | 42.0 | 18.4 |
| −4 2 2 | 1.6250 | 56.59 | 2 | 163.1 | 9.5 | 30.7 | 9.7 |
| 1 2 −5 | 1.6012 | 57.51 | 2 | 111.1 | 4.2 | 53.2 | 28.4 |
| 4 −2 1 | 1.6006 | 57.54 | 2 | 162.3 | 9.0 | 30.2 | 9.2 |
| 3 −3 3 | 1.5999 | 57.56 | 2 | 82.6 | 2.3 | 46.3 | 21.4 |
| 4 −3 0 | 1.5811 | 58.31 | 2 | 83.6 | 2.3 | 50.7 | 25.2 |
| −1 2 5 | 1.5710 | 58.72 | 2 | 101.8 | 3.4 | 38.2 | 14.2 |
| 1 0 −6 | 1.5660 | 58.93 | 2 | 2.2 | 0.0 | 27.3 | 7.2 |
| 0 1 −6 | 1.5565 | 59.33 | 2 | 50.3 | 0.8 | 26.0 | 6.5 |
| 4 −3 1 | 1.5405 | 60.00 | 2 | 64.8 | 1.3 | 33.0 | 10.2 |
| −4 2 3 | 1.5402 | 60.02 | 2 | 22.1 | 0.2 | 23.5 | 5.2 |
| −3 1 5 | 1.5310 | 60.41 | 2 | 30.1 | 0.3 | 27.5 | 7.0 |
| 3 −2 4 | 1.5140 | 61.17 | 2 | 109.9 | 3.6 | 49.7 | 22.6 |
| 1 −3 5 | 1.5072 | 61.47 | 2 | 57.7 | 1.0 | 23.0 | 4.8 |
| 4 0 −1 | 1.5062 | 61.51 | 2 | 158.4 | 7.4 | 21.5 | 4.2 |
| 0 4 −2 | 1.4986 | 61.86 | 2 | 111.5 | 3.6 | 43.2 | 16.7 |
| 0 4 0 | 1.4981 | 61.88 | 2 | 106.7 | 3.3 | 42.9 | 16.5 |
| −4 3 3 | 1.4494 | 64.21 | 2 | 100.6 | 2.7 | 42.9 | 15.7 |
| 1 −2 6 | 1.4443 | 64.46 | 2 | 75.6 | 1.5 | 32.2 | 8.7 |
| 4 0 −3 | 1.4440 | 64.48 | 2 | 56.0 | 0.8 | 33.6 | 9.5 |
| −2 4 3 | 1.4292 | 65.23 | 2 | 63.4 | 1.0 | 26.6 | 5.9 |
| 1 −4 4 | 1.4259 | 65.40 | 2 | 82.2 | 1.7 | 39.7 | 13.1 |
| 4 −4 0 | 1.4248 | 65.46 | 2 | 118.3 | 3.6 | 37.3 | 11.5 |
| 4 0 1 | 1.4208 | 65.66 | 2 | 32.0 | 0.3 | 38.0 | 11.9 |
| 1 2 −6 | 1.4144 | 65.99 | 2 | 69.2 | 1.2 | 42.9 | 15.1 |
| 2 −4 4 | 1.4109 | 66.18 | 2 | 54.3 | 0.7 | 25.5 | 5.3 |
| −3 4 3 | 1.4011 | 66.70 | 2 | 38.1 | 0.4 | 36.8 | 10.9 |
| −2 3 5 | 1.3829 | 67.70 | 2 | 17.5 | 0.1 | 26.9 | 5.7 |
| 3 0 4 | 1.3797 | 67.88 | 2 | 9.9 | 0.0 | 30.4 | 7.3 |
| −1 4 3 | 1.3778 | 67.99 | 2 | 143.3 | 4.9 | 66.6 | 34.8 |
| 2 3 −3 | 1.3743 | 68.18 | 2 | 16.6 | 0.1 | 38.3 | 11.5 |
| 1 3 3 | 1.3681 | 68.53 | 2 | 10.0 | 0.0 | 35.2 | 9.6 |
| 2 −5 1 | 1.3479 | 69.71 | 2 | 21.2 | 0.1 | 33.1 | 8.3 |
| 3 0 −6 | 1.3434 | 69.97 | 2 | 10.6 | 0.0 | 26.9 | 5.5 |

## Limits

As a test, six supercells were drawn from the harmonic phonons' own distribution of displacements, with zero-point motion. This is the rms force that the harmonic constants miss in them, as a share of the whole, at the first of 100, 300 and 600 K where it passes 40%. The test's supercell is smaller than the phonons', and has harmonic constants of its own. A large share need not shift an element's mean frequency much.

| T (K) | All atoms of S38 | B | O | F | Ag |
| --- | --- | --- | --- | --- | --- |
| 300 | 44% | 27% | 33% | 56% | 62% |

Texture, absorption, anomalous scattering and diffuse scattering are left out. The peaks' angles have no error bar, since the learned potential's relaxed structure is too far from DFT's for their lines to be compared. Neutrons are strongly absorbed by natural B, and that absorption is left out. For these phonons DFT's structure of S38 was relaxed afresh in the learned potential, which changed it by 4.7% in volume and up to 0.55 Å in an atom's place. Only the thermal motion and expansion come from the result, which can differ from the search's structure too. With the force constants interpolated between the supercell's own wave vectors, S38 has imaginary modes down to 0.11i THz, which are left out of any sum that meets them. At q = (0, −1/8, 0) in the conventional cell's reciprocal axes, interpolation gives 0.11i THz, and a supercell that holds that wave vector gives 0.23 THz. So that mode is an artefact of the interpolation. In S38 44% of the rms force at 300 K isn't harmonic, so its values at that temperature and above are rough. No separate long-range electric term is added to the phonons, so the splitting of longitudinal from transverse optical modes is missing at Γ and rough near it.
